# Permittivity and Born charges: LiPa2Cr6CuO24, polymorph S134

The nominal charges in LiPa2Cr6CuO24 are Li +1, Pa +5, Cr +6, Cu +1 and O -2.

## The electrons' response

A steady field polarises the electrons while the nuclei stay where they are. Density-functional perturbation theory gives that response, local fields included, here in r²SCAN in our DFT code, starting from a mesh of 5×3×3 k-points. The cell is the one that was relaxed for the vibrations, in r²SCAN+rVV10, and the axes are its Cartesian ones. The gap in this run is 0.70 eV.

It printed the following, with the sites numbered from 0 in the order Li1, O1, O2, O3, O4, O5, O6, O7, O8, O9, O10, O11, O12, O13, O14, O15, O16, O17, O18, O19, O20, O21, O22, O23, O24, Cr1, Cr2, Cr3, Cr4, Cr5, Cr6, Cu1, Pa1, Pa2.

```
  ε∞ (high-frequency dielectric tensor):
        5.666412    -0.074684     0.028104
       -0.074684     5.835535     0.068929
        0.028104     0.068929     7.004934
  Born effective charges Z* (e; rows j = field, columns β = displacement):
    site 0:
         1.36638    0.11815    0.03206
        -0.00945    1.27791    0.07854
        -0.12189    0.00378    1.62963
    site 1:
        -1.46923    1.33809    0.27653
         0.70404   -1.63246   -0.25155
         0.01187   -0.04299   -0.59636
    site 2:
        -0.43535   -0.02204    0.09459
        -0.16387   -1.43778   -1.09575
        -0.14448   -1.07077   -1.67346
    site 3:
        -0.47768   -0.12727   -0.07236
        -0.15471   -1.07810   -0.60505
        -0.08666   -0.34070   -0.05110
    site 4:
        -1.32232    1.05771    0.19816
         1.37157   -2.36098   -0.48965
         0.20121   -0.09017   -0.73714
    site 5:
        -0.50985    0.21407   -0.35489
         0.16070   -1.48184    1.21602
        -0.08333    1.03335   -1.45075
    site 6:
        -0.39957    0.06299   -0.20534
         0.12068   -1.14760    0.66217
        -0.22817    0.38250    0.11299
    site 7:
        -0.71838   -0.16899   -0.38046
        -0.16103   -1.56336   -1.77522
        -0.20338   -1.32655   -3.04628
    site 8:
        -0.74859   -0.10782   -0.29335
        -0.10483   -1.67101   -1.86071
        -0.51664   -2.30777   -4.40486
    site 9:
        -0.65815   -0.22586    0.41344
        -0.34853   -1.84016    1.75970
         0.53094    1.86427   -4.05102
    site 10:
        -1.10401    1.10142   -0.11278
         1.37540   -4.79841    0.75542
        -0.53238    1.66476   -1.17420
    site 11:
        -1.27748    1.35572   -0.25072
         1.48075   -5.18626    0.79934
         0.40982   -0.92634   -0.46195
    site 12:
        -0.66071   -0.08039    0.06934
        -0.41598   -2.14849    2.62571
         0.49893    1.71668   -4.07263
    site 13:
        -4.15355    2.99729   -0.07746
         2.57860   -3.03281    0.09662
        -1.60645    1.23819   -0.91395
    site 14:
        -2.15287   -0.73183   -0.00878
        -0.21709   -0.29663    0.06195
         0.08450   -0.00243   -0.53169
    site 15:
        -3.45437    0.42829   -2.04726
         0.80793   -0.77738    0.55406
        -1.56795    0.10916   -1.87050
    site 16:
        -3.68051   -0.52164    2.58795
        -0.79347   -0.86568    0.68498
         3.88134    0.46239   -3.81653
    site 17:
        -1.26696   -0.76789   -0.88125
        -1.56441   -2.73943   -2.84287
        -1.67386   -2.14167   -4.04679
    site 18:
        -4.08488   -2.82795    0.12863
        -2.37100   -2.58021    0.25686
        -0.02869   -0.23657   -0.77588
    site 19:
        -4.19700    3.02349   -0.06130
         2.26530   -2.65851    0.10387
         0.45697   -0.50379   -0.78537
    site 20:
        -4.14696   -2.91764    0.18620
        -2.47832   -2.77594    0.14959
         1.63689    1.37134   -0.80663
    site 21:
        -3.44208   -0.45266    2.43872
        -0.83901   -0.77691    0.69753
         2.03844    0.04784   -2.51472
    site 22:
        -1.37018   -0.87714   -1.10935
        -1.24642   -2.37315   -2.07003
        -1.51297   -2.17777   -3.64913
    site 23:
        -2.18362   -0.86801   -0.06252
         0.16673   -0.32632   -0.00037
         0.15201    0.04383   -0.66352
    site 24:
        -3.34294    0.39795   -2.08433
         0.78354   -0.81369    0.59710
        -3.05528    0.56948   -2.64836
    site 25:
         4.26953   -0.32065   -0.34397
         0.01873    4.01082   -0.91544
         0.04275   -0.16707    3.75821
    site 26:
         4.41511   -0.34134   -0.04616
        -0.00771    3.91265   -1.32197
        -0.38574    0.33391    3.07719
    site 27:
         2.88122    0.10030    0.40492
        -1.02741    4.20199    0.87448
         0.05274   -0.46138    4.78246
    site 28:
         4.95778   -0.09854   -0.03832
        -0.00472    4.07427    0.57673
         0.03000   -0.05198    3.31182
    site 29:
         4.81024    0.07952   -0.28478
        -0.08798    4.11876    1.10138
         0.64896   -0.52438    3.26494
    site 30:
         3.34145   -0.07621    0.19891
         0.05095    3.56681    0.54992
         0.10858   -0.53920    4.24572
    site 31:
         0.98089   -0.23869    0.12161
        -0.19264    1.01153    0.01758
         0.17810   -0.07838   -0.35325
    site 32:
        10.17338   -0.40907    1.03006
         0.02363    9.92761   -0.85980
         0.01140    3.31982    9.77103
    site 33:
        10.06126   -0.09335    0.53427
         0.28002   10.26077   -0.13111
         0.77241   -1.17139   11.14206
  Z* charge neutrality: 4.580e-2 e pre-enforcement
  solved inside a basis spanned on kpoints, on 6×4×4 k-points, taken by the longest dipole's decay: ε∞ is read to err by 4.7e-2, Z* by 1.3e-1 e
```

From the change between its meshes, our DFT code puts the error of ε∞ at 0.047 and that of the charges at 0.13 e.

The principal values of the electronic permittivity ε∞ are 5.636, 5.861 and 7.009, with a mean of 6.169. Their square roots, 2.374, 2.421 and 2.648, are the refractive indices well below the gap and above the vibrations.

## Born charges

A Born charge Z*(αβ) is the dipole along α that appears for each Å that the atom moves along β, which is also the force along β in a field along α. The charges have to sum to zero over the cell. Our DFT code's raw ones missed that by 0.046 e, which it took off itself. The printed tensors come to the following in e, for one atom of each site:

| Site | Atoms | Mean | Principal values of the symmetric part |
| --- | --- | --- | --- |
| Li1 | 1 | 1.425 | 1.24 1.39 1.64 |
| O1 | 1 | -1.233 | -2.60 -0.58 -0.53 |
| O2 | 1 | -1.182 | -2.65 -0.50 -0.39 |
| O3 | 1 | -0.536 | -1.29 -0.45 0.13 |
| O4 | 1 | -1.473 | -3.21 -0.69 -0.52 |
| O5 | 1 | -1.147 | -2.63 -0.48 -0.34 |
| O6 | 1 | -0.478 | -1.36 -0.41 0.34 |
| O7 | 1 | -1.776 | -4.06 -0.69 -0.58 |
| O8 | 1 | -2.275 | -5.56 -0.76 -0.50 |
| O9 | 1 | -2.183 | -5.14 -0.82 -0.59 |
| O10 | 1 | -2.359 | -5.53 -0.83 -0.71 |
| O11 | 1 | -2.309 | -5.65 -0.83 -0.45 |
| O12 | 1 | -2.294 | -5.51 -0.76 -0.61 |
| O13 | 1 | -2.700 | -6.64 -0.76 -0.71 |
| O14 | 1 | -0.994 | -2.27 -0.53 -0.18 |
| O15 | 1 | -2.034 | -4.76 -0.73 -0.61 |
| O16 | 1 | -2.788 | -7.11 -0.76 -0.49 |
| O17 | 1 | -2.684 | -6.53 -0.91 -0.61 |
| O18 | 1 | -2.480 | -6.04 -0.78 -0.62 |
| O19 | 1 | -2.547 | -6.20 -0.79 -0.66 |
| O20 | 1 | -2.577 | -6.49 -0.69 -0.55 |
| O21 | 1 | -2.245 | -5.38 -0.79 -0.56 |
| O22 | 1 | -2.464 | -5.86 -0.84 -0.69 |
| O23 | 1 | -1.058 | -2.25 -0.66 -0.26 |
| O24 | 1 | -2.268 | -5.73 -0.68 -0.39 |
| Cr1 | 1 | 4.013 | 3.28 4.31 4.44 |
| Cr2 | 1 | 3.802 | 2.80 4.13 4.47 |
| Cr3 | 1 | 3.955 | 2.70 4.32 4.85 |
| Cr4 | 1 | 4.115 | 3.23 4.15 4.96 |
| Cr5 | 1 | 4.065 | 3.16 4.20 4.83 |
| Cr6 | 1 | 3.718 | 3.32 3.57 4.27 |
| Cu1 | 1 | 0.546 | -0.37 0.79 1.22 |
| Pa1 | 1 | 9.957 | 8.46 10.27 11.14 |
| Pa2 | 1 | 10.488 | 9.53 10.26 11.67 |

The mean Born charges are +1.42 on Li (nominally +1), -1.92 on O (nominally -2), +3.94 on Cr (nominally +6), +0.55 on Cu (nominally +1) and +10.22 on Pa (nominally +5). A Born charge differs from the ion's own charge because electrons shift along the bonds as their lengths change. The nominal charges are only those assumed for the formula, and needn't be the ions' own.

## The lattice's part

In a slow field the ions move too, along the modes that were calculated for the vibrations at Γ. A mode with the mass-weighted eigenvector e has the dipole p(α) = Σ Z*(αβ) e(β)/√m, summed over the atoms, and adds 4π(e²/4πε₀) p(α) p(β)/(V ω²) to the permittivity, where e²/4πε₀ = 14.400 eV Å.

For the mode that adds most, at 109 cm⁻¹ (A), |p|² is 0.86551 e²/amu, ω² is 0.04407 eV/Å²/amu and V is 448.55 Å³. So it adds 4π × 14.400 × 0.86551/(448.55 × 0.04407) = 7.923 to the trace, or 2.641 to the mean. All the real modes that carry a dipole follow.

| cm⁻¹ | Symmetry | Dipole p (e/√amu) | Δε xx | yy | zz | yz | xz | xy | Mean |
| --- | --- | --- | --- | --- | --- | --- | --- | --- | --- |
| 50.2 | A | 0.1459 -0.0062 -0.0447 | 0.926 | 0.002 | 0.087 | 0.012 | -0.284 | -0.040 | 0.338 |
| 57.3 | A | -0.0114 0.0049 0.0130 | 0.004 | 0.001 | 0.006 | 0.002 | -0.005 | -0.002 | 0.004 |
| 67.0 | A | 0.0739 0.0655 0.0301 | 0.134 | 0.105 | 0.022 | 0.048 | 0.054 | 0.118 | 0.087 |
| 70.0 | A | -0.0929 -0.0825 -0.0239 | 0.193 | 0.152 | 0.013 | 0.044 | 0.050 | 0.171 | 0.119 |
| 74.2 | A | -0.0443 -0.0365 -0.0618 | 0.039 | 0.027 | 0.076 | 0.045 | 0.055 | 0.032 | 0.047 |
| 76.7 | A | 0.0977 0.0140 0.0040 | 0.178 | 0.004 | 0.000 | 0.001 | 0.007 | 0.026 | 0.061 |
| 90.6 | A | -0.2218 0.0074 -0.1150 | 0.657 | 0.001 | 0.177 | -0.011 | 0.341 | -0.022 | 0.278 |
| 91.8 | A | -0.0054 -0.0164 0.1015 | 0.000 | 0.003 | 0.134 | -0.022 | -0.007 | 0.001 | 0.046 |
| 97.2 | A | 0.0451 0.0119 0.0544 | 0.024 | 0.002 | 0.034 | 0.008 | 0.028 | 0.006 | 0.020 |
| 103.5 | A | 0.3736 0.0175 0.1195 | 1.431 | 0.003 | 0.146 | 0.021 | 0.457 | 0.067 | 0.527 |
| 105.6 | A | -0.2780 -0.1833 -0.2914 | 0.761 | 0.330 | 0.835 | 0.525 | 0.797 | 0.501 | 0.642 |
| 109.5 | A | 0.2396 0.3006 0.8472 | 0.526 | 0.827 | 6.570 | 2.331 | 1.859 | 0.659 | 2.641 |
| 115.5 | A | -0.2838 -0.0856 -0.0272 | 0.663 | 0.060 | 0.006 | 0.019 | 0.063 | 0.200 | 0.243 |
| 118.7 | A | -0.1555 -0.1386 0.0544 | 0.188 | 0.150 | 0.023 | -0.059 | -0.066 | 0.168 | 0.120 |
| 124.1 | A | 0.1966 -0.3335 -0.2429 | 0.275 | 0.792 | 0.420 | 0.577 | -0.340 | -0.467 | 0.496 |
| 125.3 | A | -0.0882 0.5996 -0.2504 | 0.054 | 2.511 | 0.438 | -1.048 | 0.154 | -0.369 | 1.001 |
| 128.0 | A | -0.6591 0.1059 -0.2347 | 2.909 | 0.075 | 0.369 | -0.166 | 1.036 | -0.467 | 1.118 |
| 130.8 | A | 0.2123 0.0628 0.0522 | 0.289 | 0.025 | 0.017 | 0.021 | 0.071 | 0.085 | 0.111 |
| 143.2 | A | -0.3387 0.3091 -0.0215 | 0.614 | 0.511 | 0.002 | -0.036 | 0.039 | -0.560 | 0.376 |
| 146.2 | A | -0.1240 -0.1267 0.0443 | 0.079 | 0.082 | 0.010 | -0.029 | -0.028 | 0.081 | 0.057 |
| 149.0 | A | 0.1767 0.1180 -0.2314 | 0.154 | 0.069 | 0.265 | -0.135 | -0.202 | 0.103 | 0.163 |
| 156.8 | A | -0.3926 -0.4333 0.2403 | 0.688 | 0.838 | 0.258 | -0.465 | -0.421 | 0.759 | 0.595 |
| 162.7 | A | 0.0931 -0.2526 0.5107 | 0.036 | 0.264 | 1.081 | -0.534 | 0.197 | -0.097 | 0.460 |
| 167.4 | A | 0.5588 0.0344 0.0486 | 1.222 | 0.005 | 0.009 | 0.007 | 0.106 | 0.075 | 0.412 |
| 172.1 | A | -0.1024 -0.1013 -0.6416 | 0.039 | 0.038 | 1.525 | 0.241 | 0.243 | 0.038 | 0.534 |
| 177.8 | A | 0.2659 -0.0187 -0.5301 | 0.245 | 0.001 | 0.975 | 0.034 | -0.489 | -0.017 | 0.407 |
| 182.5 | A | -0.3035 -0.1269 -0.1649 | 0.304 | 0.053 | 0.090 | 0.069 | 0.165 | 0.127 | 0.149 |
| 185.8 | A | 0.1262 -0.3065 -0.2975 | 0.051 | 0.299 | 0.281 | 0.290 | -0.119 | -0.123 | 0.210 |
| 192.6 | A | 0.1090 -0.0216 0.0514 | 0.035 | 0.001 | 0.008 | -0.003 | 0.017 | -0.007 | 0.015 |
| 195.9 | A | 0.0163 0.1453 0.0814 | 0.001 | 0.060 | 0.019 | 0.034 | 0.004 | 0.007 | 0.027 |
| 202.6 | A | 0.1117 -0.2583 0.2453 | 0.033 | 0.178 | 0.161 | -0.169 | 0.073 | -0.077 | 0.124 |
| 211.5 | A | -0.1149 0.1654 0.0046 | 0.032 | 0.067 | 0.000 | 0.002 | -0.001 | -0.047 | 0.033 |
| 212.7 | A | -0.1985 0.3809 0.2858 | 0.095 | 0.352 | 0.198 | 0.264 | -0.138 | -0.183 | 0.215 |
| 215.7 | A | -0.0931 -0.2568 0.0762 | 0.020 | 0.156 | 0.014 | -0.046 | -0.017 | 0.056 | 0.063 |
| 228.1 | A | 0.1734 0.4227 -0.2455 | 0.063 | 0.377 | 0.127 | -0.219 | -0.090 | 0.155 | 0.189 |
| 233.9 | A | -0.1976 -0.1951 0.1279 | 0.078 | 0.076 | 0.033 | -0.050 | -0.051 | 0.077 | 0.062 |
| 235.0 | A | 0.1148 0.0945 -0.1905 | 0.026 | 0.018 | 0.072 | -0.036 | -0.043 | 0.022 | 0.039 |
| 242.8 | A | 0.1919 0.2918 -0.0086 | 0.068 | 0.158 | 0.000 | -0.005 | -0.003 | 0.104 | 0.076 |
| 251.6 | A | 0.1761 -0.4144 0.0487 | 0.054 | 0.298 | 0.004 | -0.035 | 0.015 | -0.126 | 0.118 |
| 258.6 | A | 0.1496 -0.1177 -0.0204 | 0.037 | 0.023 | 0.001 | 0.004 | -0.005 | -0.029 | 0.020 |
| 263.6 | A | -0.4766 0.2957 -0.1401 | 0.359 | 0.138 | 0.031 | -0.065 | 0.105 | -0.222 | 0.176 |
| 277.3 | A | 0.0902 0.3812 0.2604 | 0.012 | 0.207 | 0.097 | 0.142 | 0.034 | 0.049 | 0.105 |
| 281.8 | A | 0.4315 -0.4025 -0.0391 | 0.257 | 0.224 | 0.002 | 0.022 | -0.023 | -0.240 | 0.161 |
| 314.1 | A | 0.2135 -0.1747 -0.3527 | 0.051 | 0.034 | 0.138 | 0.069 | -0.084 | -0.041 | 0.074 |
| 315.4 | A | -0.0219 -0.0508 0.3088 | 0.001 | 0.003 | 0.105 | -0.017 | -0.007 | 0.001 | 0.036 |
| 322.1 | A | -0.0869 -0.0531 0.2891 | 0.008 | 0.003 | 0.088 | -0.016 | -0.027 | 0.005 | 0.033 |
| 327.5 | A | -0.0667 -0.1109 -0.0087 | 0.005 | 0.013 | 0.000 | 0.001 | 0.001 | 0.008 | 0.006 |
| 328.0 | A | 0.0881 0.1104 -0.0412 | 0.008 | 0.012 | 0.002 | -0.005 | -0.004 | 0.010 | 0.007 |
| 336.0 | A | -0.1287 -0.1578 0.0344 | 0.016 | 0.024 | 0.001 | -0.005 | -0.004 | 0.020 | 0.014 |
| 341.9 | A | -0.1445 -0.2146 -0.0794 | 0.020 | 0.043 | 0.006 | 0.016 | 0.011 | 0.029 | 0.023 |
| 347.7 | A | -0.5213 0.0566 -0.3367 | 0.247 | 0.003 | 0.103 | -0.017 | 0.159 | -0.027 | 0.117 |
| 348.7 | A | 0.0420 0.0904 0.1245 | 0.002 | 0.007 | 0.014 | 0.010 | 0.005 | 0.003 | 0.008 |
| 349.7 | A | -0.0569 -0.1163 0.2540 | 0.003 | 0.012 | 0.058 | -0.026 | -0.013 | 0.006 | 0.024 |
| 353.2 | A | -0.2567 -0.0944 -0.0262 | 0.058 | 0.008 | 0.001 | 0.002 | 0.006 | 0.021 | 0.022 |
| 356.2 | A | -0.2144 0.1896 -0.0094 | 0.040 | 0.031 | 0.000 | -0.002 | 0.002 | -0.035 | 0.024 |
| 359.7 | A | -0.0888 -0.1457 -0.2053 | 0.007 | 0.018 | 0.036 | 0.025 | 0.015 | 0.011 | 0.020 |
| 361.5 | A | 0.0240 -0.2409 0.0542 | 0.000 | 0.049 | 0.002 | -0.011 | 0.001 | -0.005 | 0.017 |
| 369.3 | A | 0.0531 0.3143 -0.3165 | 0.002 | 0.079 | 0.081 | -0.080 | -0.014 | 0.013 | 0.054 |
| 370.3 | A | 0.0505 0.0779 0.0828 | 0.002 | 0.005 | 0.005 | 0.005 | 0.003 | 0.003 | 0.004 |
| 379.0 | A | 0.3086 -0.0176 -0.1613 | 0.073 | 0.000 | 0.020 | 0.002 | -0.038 | -0.004 | 0.031 |
| 380.3 | A | 0.1654 0.1123 -0.2332 | 0.021 | 0.010 | 0.041 | -0.020 | -0.029 | 0.014 | 0.024 |
| 385.3 | A | 0.0717 -0.0243 0.1348 | 0.004 | 0.000 | 0.013 | -0.002 | 0.007 | -0.001 | 0.006 |
| 387.3 | A | -0.1169 0.1262 -0.1923 | 0.010 | 0.012 | 0.027 | -0.018 | 0.016 | -0.011 | 0.016 |
| 389.3 | A | 0.1638 0.0097 0.3135 | 0.019 | 0.000 | 0.071 | 0.002 | 0.037 | 0.001 | 0.030 |
| 392.9 | A | 0.0068 -0.1210 -0.0757 | 0.000 | 0.010 | 0.004 | 0.007 | 0.000 | -0.001 | 0.005 |
| 398.4 | A | 0.2678 -0.3698 -0.2063 | 0.050 | 0.095 | 0.029 | 0.053 | -0.038 | -0.068 | 0.058 |
| 401.9 | A | -0.1563 -0.2709 -0.0214 | 0.017 | 0.050 | 0.000 | 0.004 | 0.002 | 0.029 | 0.022 |
| 402.6 | A | 0.1702 -0.4078 0.1991 | 0.020 | 0.113 | 0.027 | -0.055 | 0.023 | -0.047 | 0.053 |
| 408.8 | A | 0.1366 -0.1395 0.0616 | 0.012 | 0.013 | 0.002 | -0.006 | 0.006 | -0.013 | 0.009 |
| 412.4 | A | 0.0808 0.0928 0.0744 | 0.004 | 0.006 | 0.004 | 0.004 | 0.004 | 0.005 | 0.004 |
| 414.9 | A | -0.2789 -0.1841 -0.1599 | 0.050 | 0.022 | 0.016 | 0.019 | 0.028 | 0.033 | 0.029 |
| 415.7 | A | 0.3701 -0.1694 0.1284 | 0.087 | 0.018 | 0.010 | -0.014 | 0.030 | -0.040 | 0.039 |
| 423.7 | A | -0.3672 0.2666 -0.0122 | 0.082 | 0.043 | 0.000 | -0.002 | 0.003 | -0.060 | 0.042 |
| 435.4 | A | -0.0020 0.1406 0.0131 | 0.000 | 0.011 | 0.000 | 0.001 | 0.000 | 0.000 | 0.004 |
| 466.3 | A | 0.0332 0.6633 0.1634 | 0.001 | 0.222 | 0.013 | 0.055 | 0.003 | 0.011 | 0.079 |
| 723.0 | A | -1.3192 0.3395 0.4118 | 0.365 | 0.024 | 0.036 | 0.029 | -0.114 | -0.094 | 0.142 |
| 730.9 | A | 1.0147 0.3111 -1.0215 | 0.211 | 0.020 | 0.214 | -0.065 | -0.213 | 0.065 | 0.149 |
| 752.0 | A | -0.0273 -0.4208 0.5874 | 0.000 | 0.034 | 0.067 | -0.048 | -0.003 | 0.002 | 0.034 |
| 753.2 | A | 1.1905 -0.6246 1.1039 | 0.274 | 0.075 | 0.236 | -0.133 | 0.254 | -0.144 | 0.195 |
| 771.9 | A | -0.6631 0.3854 1.7413 | 0.081 | 0.027 | 0.558 | 0.124 | -0.213 | -0.047 | 0.222 |
| 795.6 | A | -0.2712 -1.3378 0.1301 | 0.013 | 0.310 | 0.003 | -0.030 | -0.006 | 0.063 | 0.109 |
| 810.1 | A | -1.4364 -1.5247 0.1718 | 0.345 | 0.389 | 0.005 | -0.044 | -0.041 | 0.366 | 0.246 |
| 814.7 | A | 0.5913 -2.2578 -0.3883 | 0.058 | 0.842 | 0.025 | 0.145 | -0.038 | -0.221 | 0.308 |
| 829.4 | A | -1.8974 0.0334 -0.3122 | 0.574 | 0.000 | 0.016 | -0.002 | 0.094 | -0.010 | 0.197 |
| 838.0 | A | 0.2358 0.1601 -0.7872 | 0.009 | 0.004 | 0.097 | -0.020 | -0.029 | 0.006 | 0.036 |
| 854.3 | A | 0.5759 -0.1422 1.4773 | 0.050 | 0.003 | 0.328 | -0.032 | 0.128 | -0.012 | 0.127 |
| 883.9 | A | 0.3832 -0.5065 1.0560 | 0.021 | 0.036 | 0.157 | -0.075 | 0.057 | -0.027 | 0.071 |
| 889.0 | A | -0.4859 0.5000 0.3007 | 0.033 | 0.035 | 0.013 | 0.021 | -0.020 | -0.034 | 0.027 |
| 908.3 | A | -0.0460 -0.0071 -0.2819 | 0.000 | 0.000 | 0.011 | 0.000 | 0.002 | 0.000 | 0.004 |
| 918.3 | A | 0.0810 -0.0550 -0.1871 | 0.001 | 0.000 | 0.005 | 0.001 | -0.002 | -0.001 | 0.002 |
| 927.7 | A | 0.0524 -0.1105 -0.8668 | 0.000 | 0.002 | 0.096 | 0.012 | -0.006 | -0.001 | 0.033 |
| 940.7 | A | 0.2339 -0.3956 -0.1349 | 0.007 | 0.019 | 0.002 | 0.007 | -0.004 | -0.011 | 0.009 |
| 954.8 | A | 0.6102 0.1209 0.1310 | 0.045 | 0.002 | 0.002 | 0.002 | 0.010 | 0.009 | 0.016 |
| 966.3 | A | 0.1814 0.1289 -0.4170 | 0.004 | 0.002 | 0.020 | -0.006 | -0.009 | 0.003 | 0.009 |
| 978.5 | A | 0.3101 0.4492 -0.2020 | 0.011 | 0.023 | 0.005 | -0.010 | -0.007 | 0.016 | 0.013 |
| 997.8 | A | 0.6533 -0.0388 0.0768 | 0.047 | 0.000 | 0.001 | 0.000 | 0.006 | -0.003 | 0.016 |
| 1011.8 | A | -0.0213 0.3160 -0.1376 | 0.000 | 0.011 | 0.002 | -0.005 | 0.000 | -0.001 | 0.004 |
| 1018.3 | A | 0.1550 0.3742 1.1414 | 0.003 | 0.015 | 0.138 | 0.045 | 0.019 | 0.006 | 0.052 |
| 1039.3 | A | 0.1425 0.5528 0.0440 | 0.002 | 0.031 | 0.000 | 0.002 | 0.001 | 0.008 | 0.011 |

With ε∞, the static permittivity is:

```
22.588   0.327   3.636
 0.327  18.272   1.596
 3.636   1.596  24.596
```

Its principal values are 17.80, 20.06 and 27.60, with a mean of 21.82, of which the lattice gives 72%. It is the value at fixed cell shape, harmonic and at 0 K.

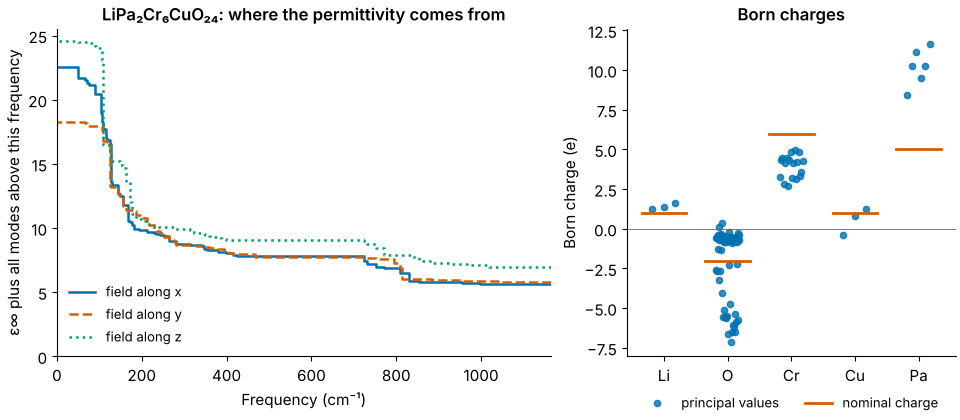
Left: the diagonal entries of the permittivity of polymorph S134 of LiPa2Cr6CuO24, as ε∞ plus what each real polar mode adds, summed from the highest mode down, so that they reach the static values at zero frequency. Right: the three principal values of the Born charge of each site, by element.

## Longitudinal modes

A long longitudinal wave of polarisation carries its own field, which stiffens it. For a wave along the unit vector q, the dynamical matrix gains 4π(e²/4πε₀) (q·p)(q·p)′/(V q·ε∞·q) between any two polar modes. The table has the polar modes' frequencies in cm⁻¹, in order, without that field and for waves along each axis. A row needn't be one mode throughout, since the field mixes them.

| No field | q along x | q along y | q along z |
| --- | --- | --- | --- |
| 50.2 | 51.2 | 50.2 | 50.3 |
| 57.3 | 57.3 | 57.3 | 57.3 |
| 67.0 | 67.1 | 67.1 | 67.0 |
| 70.0 | 70.3 | 70.3 | 70.0 |
| 74.2 | 74.2 | 74.2 | 74.3 |
| 76.7 | 76.9 | 76.7 | 76.7 |
| 90.6 | 91.5 | 90.6 | 90.8 |
| 91.8 | 91.8 | 91.8 | 91.9 |
| 97.2 | 97.3 | 97.2 | 97.3 |
| 103.5 | 104.5 | 103.5 | 103.5 |
| 105.6 | 107.2 | 106.0 | 106.0 |
| 109.5 | 110.8 | 110.9 | 115.4 |
| 115.5 | 116.7 | 115.6 | 118.6 |
| 118.7 | 119.1 | 118.9 | 120.3 |
| 124.1 | 124.4 | 124.4 | 124.7 |
| 125.3 | 125.4 | 127.9 | 127.0 |
| 128.0 | 130.5 | 130.7 | 130.7 |
| 130.8 | 137.8 | 135.3 | 134.4 |
| 143.2 | 145.6 | 145.3 | 143.2 |
| 146.2 | 147.3 | 147.2 | 146.2 |
| 149.0 | 150.5 | 149.6 | 149.9 |
| 156.8 | 160.1 | 160.7 | 157.4 |
| 162.7 | 162.9 | 167.2 | 165.5 |
| 167.4 | 171.9 | 168.2 | 167.5 |
| 172.1 | 175.3 | 172.7 | 175.4 |
| 177.8 | 180.4 | 177.8 | 182.1 |
| 182.5 | 185.4 | 182.7 | 184.6 |
| 185.8 | 191.8 | 188.6 | 192.5 |
| 192.6 | 195.9 | 192.6 | 195.6 |
| 195.9 | 198.0 | 196.4 | 199.3 |
| 202.6 | 203.8 | 203.9 | 207.8 |
| 211.5 | 211.7 | 211.6 | 211.5 |
| 212.7 | 214.7 | 214.5 | 215.5 |
| 215.7 | 216.9 | 218.8 | 220.5 |
| 228.1 | 229.1 | 231.7 | 231.1 |
| 233.9 | 234.6 | 234.8 | 234.3 |
| 235.0 | 236.2 | 236.3 | 240.3 |
| 242.8 | 244.0 | 244.9 | 242.9 |
| 251.6 | 252.4 | 256.1 | 251.8 |
| 258.6 | 258.9 | 259.2 | 258.6 |
| 263.6 | 269.7 | 266.6 | 264.3 |
| 277.3 | 277.4 | 279.2 | 279.3 |
| 281.8 | 289.4 | 291.9 | 281.9 |
| 314.1 | 315.2 | 314.9 | 314.7 |
| 315.4 | 315.4 | 315.6 | 318.1 |
| 322.1 | 322.3 | 322.2 | 324.9 |
| 327.5 | 327.5 | 327.6 | 327.5 |
| 328.0 | 328.1 | 328.4 | 328.0 |
| 336.0 | 336.3 | 336.5 | 336.0 |
| 341.9 | 342.1 | 342.8 | 342.0 |
| 347.7 | 348.7 | 347.7 | 348.4 |
| 348.7 | 349.7 | 348.8 | 349.0 |
| 349.7 | 351.1 | 350.0 | 352.3 |
| 353.2 | 354.8 | 353.4 | 353.3 |
| 356.2 | 358.7 | 356.7 | 356.2 |
| 359.7 | 360.6 | 360.0 | 360.6 |
| 361.5 | 361.6 | 362.7 | 361.6 |
| 369.3 | 369.4 | 370.2 | 370.2 |
| 370.3 | 370.4 | 371.7 | 371.5 |
| 379.0 | 379.9 | 379.0 | 379.2 |
| 380.3 | 381.9 | 380.6 | 381.5 |
| 385.3 | 385.4 | 385.3 | 385.5 |
| 387.3 | 387.6 | 387.5 | 387.7 |
| 389.3 | 390.0 | 389.3 | 391.9 |
| 392.9 | 392.9 | 393.1 | 393.3 |
| 398.4 | 399.5 | 399.4 | 399.5 |
| 401.9 | 402.2 | 402.1 | 402.0 |
| 402.6 | 403.6 | 407.0 | 404.0 |
| 408.8 | 409.0 | 409.7 | 408.9 |
| 412.4 | 412.5 | 412.6 | 412.5 |
| 414.9 | 415.1 | 415.3 | 415.2 |
| 415.7 | 419.1 | 417.2 | 416.5 |
| 423.7 | 429.8 | 425.9 | 423.8 |
| 435.4 | 435.4 | 435.9 | 435.4 |
| 466.3 | 466.3 | 475.2 | 466.7 |
| 723.0 | 726.9 | 723.6 | 723.5 |
| 730.9 | 738.4 | 731.4 | 734.7 |
| 752.0 | 752.0 | 752.2 | 752.2 |
| 753.2 | 762.6 | 755.2 | 758.0 |
| 771.9 | 776.3 | 772.4 | 794.5 |
| 795.6 | 795.9 | 798.7 | 797.5 |
| 810.1 | 813.7 | 811.6 | 810.4 |
| 814.7 | 818.3 | 829.4 | 816.2 |
| 829.4 | 837.9 | 837.9 | 829.8 |
| 838.0 | 852.4 | 854.2 | 840.9 |
| 854.3 | 880.3 | 877.4 | 870.6 |
| 883.9 | 886.7 | 887.0 | 888.6 |
| 889.0 | 908.2 | 908.3 | 903.1 |
| 908.3 | 917.6 | 918.0 | 910.8 |
| 918.3 | 923.1 | 922.6 | 918.8 |
| 927.7 | 928.0 | 928.8 | 939.9 |
| 940.7 | 942.1 | 948.1 | 945.0 |
| 954.8 | 963.7 | 955.6 | 955.2 |
| 966.3 | 968.9 | 966.7 | 969.6 |
| 978.5 | 981.6 | 984.2 | 979.3 |
| 997.8 | 1011.6 | 997.8 | 997.8 |
| 1011.8 | 1012.5 | 1013.2 | 1011.9 |
| 1018.3 | 1020.4 | 1021.6 | 1038.6 |
| 1039.3 | 1040.1 | 1047.1 | 1040.1 |

The Lyddane–Sachs–Teller relation checks the bookkeeping: the product of the squared frequencies with the field, over that without it, has to equal ε(0)/ε∞ along q. Along x the product is 3.986, and 22.588/5.666 = 3.986. Along y the product is 3.131, and 18.272/5.836 = 3.131. Along z the product is 3.511, and 24.596/7.005 = 3.511.

Over all directions the highest polar vibration reaches 1049 cm⁻¹, against 1039 without the field.

## Error bars

The response was calculated again on the same structure in HSE06, from a mesh of 4×3×3, to see how much rests on the functional. That run printed:

```
  ε∞ (high-frequency dielectric tensor):
        4.822619    -0.051402     0.035718
       -0.051402     4.957823     0.033364
        0.035718     0.033364     5.892383
  Born effective charges Z* (e; rows j = field, columns β = displacement):
    site 0:
         1.37038    0.11390    0.03682
        -0.00312    1.33663    0.07981
        -0.12154    0.01115    1.63218
    site 1:
        -1.67223    1.46607    0.29012
         0.87024   -1.81562   -0.29004
         0.05751   -0.06756   -0.65164
    site 2:
        -0.44267   -0.02525    0.09064
        -0.16328   -1.45531   -1.10057
        -0.15070   -1.05997   -1.68570
    site 3:
        -0.48488   -0.11316   -0.10094
        -0.13791   -1.14598   -0.57663
        -0.08889   -0.46225   -0.06735
    site 4:
        -1.37424    1.10207    0.20785
         1.43442   -2.58637   -0.51593
         0.22113   -0.10224   -0.77900
    site 5:
        -0.52383    0.22717   -0.37175
         0.17930   -1.53933    1.24709
        -0.09315    1.07072   -1.50814
    site 6:
        -0.43560    0.06517   -0.19786
         0.13720   -1.19248    0.64530
        -0.24289    0.47879    0.06175
    site 7:
        -0.74466   -0.16528   -0.37254
        -0.16015   -1.56736   -1.75642
        -0.20950   -1.35770   -3.10621
    site 8:
        -0.77663   -0.12407   -0.31923
        -0.09916   -1.61703   -1.78821
        -0.52826   -2.27371   -4.37987
    site 9:
        -0.70462   -0.25751    0.44578
        -0.33652   -1.81888    1.70357
         0.53121    1.89472   -4.13631
    site 10:
        -1.13292    1.08753   -0.10572
         1.39712   -4.90259    0.79199
        -0.51095    1.59523   -1.18685
    site 11:
        -1.29643    1.37520   -0.25931
         1.52959   -5.33377    0.88574
         0.36975   -0.81936   -0.41442
    site 12:
        -0.68782   -0.11449    0.10721
        -0.39756   -2.09156    2.42096
         0.52049    1.77997   -4.16916
    site 13:
        -4.29304    3.08622   -0.07485
         2.68320   -3.09888    0.06861
        -1.58906    1.12742   -0.85946
    site 14:
        -2.32847   -0.91293   -0.03990
        -0.32760   -0.38890    0.05561
         0.06951   -0.01205   -0.58333
    site 15:
        -3.50156    0.41953   -2.07142
         0.78094   -0.79791    0.52128
        -1.58898    0.11124   -1.90417
    site 16:
        -3.70634   -0.50143    2.59573
        -0.74793   -0.87785    0.66947
         3.79685    0.45779   -3.79296
    site 17:
        -1.28633   -0.77366   -0.89099
        -1.46641   -2.64279   -2.64890
        -1.68731   -2.18029   -4.11133
    site 18:
        -4.20710   -2.89271    0.12658
        -2.40928   -2.63885    0.24636
        -0.01253   -0.21331   -0.80525
    site 19:
        -4.24082    3.02454   -0.05776
         2.28843   -2.70069    0.08738
         0.42704   -0.48300   -0.82657
    site 20:
        -4.23492   -2.92986    0.18086
        -2.52570   -2.80614    0.15283
         1.49935    1.21596   -0.80783
    site 21:
        -3.47674   -0.45412    2.44545
        -0.81041   -0.80216    0.68212
         2.13166    0.08669   -2.61898
    site 22:
        -1.41509   -0.93454   -1.17280
        -1.20896   -2.31888   -2.00322
        -1.53299   -2.20644   -3.74442
    site 23:
        -2.27125   -0.92690   -0.06737
        -0.03783   -0.39117    0.01424
         0.14532    0.04841   -0.66114
    site 24:
        -3.37575    0.40547   -2.07873
         0.74799   -0.83278    0.56436
        -2.91681    0.54189   -2.56399
    site 25:
         4.39694   -0.31626   -0.32876
         0.01038    4.17090   -0.92319
         0.01565   -0.17219    3.90518
    site 26:
         4.53207   -0.39758   -0.04098
        -0.03748    4.13118   -1.35717
        -0.44863    0.40579    3.17740
    site 27:
         3.07000    0.11721    0.36720
        -0.93506    4.30198    0.82597
         0.02673   -0.46524    4.93919
    site 28:
         5.11721   -0.07797   -0.03109
         0.00550    4.23430    0.55137
         0.06033   -0.06300    3.48266
    site 29:
         5.04099    0.03316   -0.26650
        -0.12942    4.20979    1.04242
         0.78569   -0.45446    3.41646
    site 30:
         3.58223   -0.00188    0.23810
         0.03928    3.69388    0.54314
         0.08286   -0.53035    4.44188
    site 31:
         1.10874   -0.16041    0.13702
        -0.20562    1.14086    0.05008
         0.15304   -0.07775   -0.47432
    site 32:
        10.25984   -0.31300    1.04727
        -0.08193    9.92390   -0.74906
         0.02395    3.09448    9.79274
    site 33:
        10.13552   -0.13024    0.53185
         0.11772   10.21986   -0.14037
         0.80413   -0.91937   10.98894
  Z* charge neutrality: 3.162e-1 e pre-enforcement
  solved inside a basis spanned on kpoints, on 6×4×4 k-points, taken by the longest dipole's decay: ε∞ is read to err by 6.3e-2, Z* by 2.2e-1 e
```

Its mean ε∞ is 5.2243, and its Born charges differ from the first run's by at most 0.253 e. Our DFT code puts this run's own error in ε∞ at 0.063.

The mean of ε∞ is 6.17 ± 0.05. Worked out again, it changes by 0.047 with ε∞ raised by the program's estimate of its error. With the field's response in HSE06 instead it is 5.22, which the error bar leaves out.

The mean static permittivity is 21.8 ± 0.4. Worked out again, it changes by 0.09 with every frequency raised by 0.12%, as the tests moved the first frozen mode, with its noise added in quadrature; by 0.37 with the Born charges raised by the program's estimate of their error; by 0.05 with ε∞ raised by the program's estimate of its error. In quadrature those give 0.38. With the field's response in HSE06 instead it is 21.1, which the error bar leaves out.

The error bars are numerical, and rounded up. They leave out the functional's own error, which is usually the larger, and all effects of temperature.

```
Our DFT code, r²SCAN, ε∞ and the Born charges: 34 atoms (P1 at rest), 5×3×3 k-points, 500 eV, 90 s on one NVIDIA GB200 GPU
Our DFT code, HSE06, ε∞ and the Born charges: 34 atoms (P1 at rest), 4×3×3 k-points, 500 eV, 12.0 min on one NVIDIA GB200 GPU
```

## Limits

The static value is harmonic, at 0 K and fixed cell shape, and leaves out any conduction by ions or electrons. The gap in r²SCAN is 0.70 eV. Such functionals usually make gaps too narrow, which makes ε∞ too high. At a narrow gap ε∞ converges slowly with the k-points, and our DFT code's own estimate of that error, on which the error bars rest, can be too small.
